# Polymorphs under pressure: Fe3Si4Se12F, polymorph S1

DFT here is VASP in r²SCAN+rVV10.

The nominal charges in Fe3Si4Se12F are Fe +3, Si +4, Se -2 and F -1.

## The polymorphs of Fe3Si4Se12F under pressure

Pressure favours the denser polymorph, since its free energy rises at a rate equal to its volume. All are counted from S1, which has the lowest free energy at 300 K among those calculated in DFT, though it need not have the lowest static energy. To first order, one that lies ΔF above it and differs in volume by ΔV overtakes it at P = −ΔF/ΔV, where one GPa times one Å³ is 6.2415 meV. The static energy ΔE gives a second estimate, without vibrations or the orderings' entropy.

No new runs are needed for this. A static energy is that of the polymorph's lowest state, as it was relaxed for the ranking in r²SCAN+rVV10 without a U and with spins started parallel, with no spin–orbit coupling, and a volume is the mean over its states by their shares at 300 K. The free energies are those of the polymorphs' ranking, which adds the learned potential's harmonic vibrations and the orderings' entropy to DFT's energies. A relaxation settles a volume only roughly, so a ΔV within a chosen 0.5%, here 0.118 Å³/atom, is taken to leave the crossing unresolved.

| polymorph | volume (Å³/atom) | ΔV (Å³/atom) | ΔF at 300 K (meV/atom) | static ΔE (meV/atom) | crossing at 300 K (GPa) | static crossing (GPa) |
| --- | --- | --- | --- | --- | --- | --- |
| S1 | 23.682 | 0.000 | 0.00 | 0.00 | — | — |
| S2 | 23.803 | +0.121 | +1.23 | +0.93 | none | none |
| S3 | 23.827 | +0.145 | +1.60 | +1.83 | none | none |
| S4 | 23.898 | +0.216 | +2.40 | +1.97 | none | none |
| S24 | 23.790 | +0.108 | +8.27 | +8.37 | unresolved | unresolved |
| F3 | 24.389 | +0.707 | +11.73 | +11.97 | none | none |
| S21 | 24.039 | +0.357 | +12.39 | +12.78 | none | none |
| S40 | 24.403 | +0.721 | +14.58 | +15.89 | none | none |
| S76 | 24.490 | +0.808 | +14.92 | +16.93 | none | none |
| S18 | 24.622 | +0.940 | +18.44 | +18.68 | none | none |
| S28 | 24.542 | +0.860 | +25.52 | +26.53 | none | none |
| S106 | 25.590 | +1.908 | +30.84 | +32.31 | none | none |
| S304 | 24.804 | +1.122 | +31.02 | +30.09 | none | none |
| S145 | 23.883 | +0.201 | +31.91 | +32.09 | none | none |

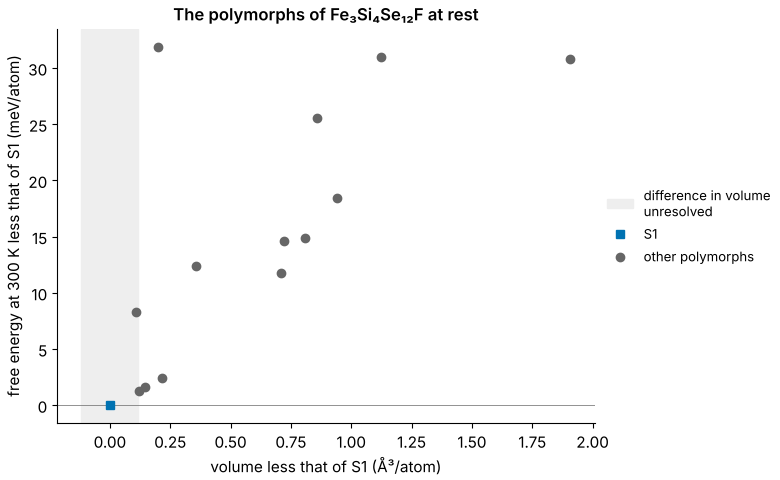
Each polymorph's free energy at 300 K against its static volume, both counted from those of S1. Pressure favours the points to the left.

First order neglects that two polymorphs may compress differently, so it holds only at a pressure that is small beside the bulk modulus. That of S1 is 18.8 GPa, and the order is followed to a fifth of it, 3.8 GPa. No polymorph that is more than 0.5% denser overtakes S1 at 300 K up to 3.8 GPa.

### How far to trust it

The thermal terms are the learned potential's and harmonic, which is poor for a polymorph with soft modes, and nothing here measures their error. The volumes are static ones at rest, so thermal expansion is left out. Only polymorphs that were calculated in DFT are compared, so a denser one that is high at rest would be missed, and so would decomposition into other compounds. The first-order comparison has no U, whose effect on that order wasn't calculated.
